# Compression and biaxial strain: NaCuAgAuO2, polymorph F1 (part 2 of 2)

Calculated with VASP (r²SCAN+rVV10+U).

The nominal charges in NaCuAgAuO2 are Na +1, Cu +1, Ag +1, Au +1 and O -2.

## Compression and biaxial strain of NaCuAgAuO2, polymorph F1

Together, the points are:

| pressure (GPa) | volume (Å³/atom) | energy (meV/atom) | a, b, c (Å) | space group | cell's moment (μB) | largest atom's moment (μB) | Ag–O (Å) | Cu–O (Å) | Na–O (Å) |
| --- | --- | --- | --- | --- | --- | --- | --- | --- | --- |
| -1.509 | 13.408 | 1.96 | 6.0390, 2.8273, 18.8490 | P21/m | 1.45 | 0.62 | 2.2355 | 1.8885 | 2.3458 |
| 0.000 | 13.091 | 0.00 | 6.0228, 2.8228, 18.4812 | P21/m | 1.57 | 0.63 | 2.2291 | 1.8863 | 2.3185 |
| 1.512 | 12.861 | 0.73 | 6.0000, 2.8177, 18.2583 | P21/m | 1.59 | 0.63 | 2.2196 | 1.8840 | 2.2998 |
| 3.979 | 12.546 | 5.56 | 5.9639, 2.8097, 17.9695 | P21/m | 1.58 | 0.64 | 2.2053 | 1.8806 | 2.2743 |
| 7.020 | 12.234 | 15.72 | 5.9222, 2.8002, 17.7056 | P21/m | 1.58 | 0.64 | 2.1899 | 1.8759 | 2.2489 |
| 9.972 | 11.978 | 28.93 | 5.8825, 2.7905, 17.5129 | P21/m | 1.59 | 0.64 | 2.1767 | 1.8710 | 2.2276 |

By 9.97 GPa the crystal's lengths have changed by -2.92% on average, and its mean bond lengths by -2.35% for Ag–O, -0.81% for Cu–O and -3.92% for Na–O. The columns of bonds follow the same pairs of atoms at every pressure, those that at rest are within 1.2 times an atom's nearest distance and under 1 Å longer than the sum of the covalent radii, or else under 1.1 times that sum, counting only a cation's distances to anions.

The Birch–Murnaghan equation of third order is P = (3K/2)(x⁷ − x⁵)[1 + (3/4)(K′ − 4)(x² − 1)], with x = (V₀/V)^(1/3). With V₀ held at 13.091 Å³/atom, a fit to 6 points gives K = 75.9 ± 2.1 GPa and K′ = 9.33 ± 0.83, where the error bars are the standard errors of the fit. It returns the pressures -1.621 0.000 1.459 3.918 6.970 10.020 GPa, and misses none by more than 0.112. The same equation fitted to the energies, with V₀ free, gives V₀ = 13.062 Å³/atom, K = 76.7 GPa and K′ = 9.56. A single crystal under pressure has the same stress everywhere, so K should equal Reuss's bound from the elastic tensor, which is 72.5 GPa.

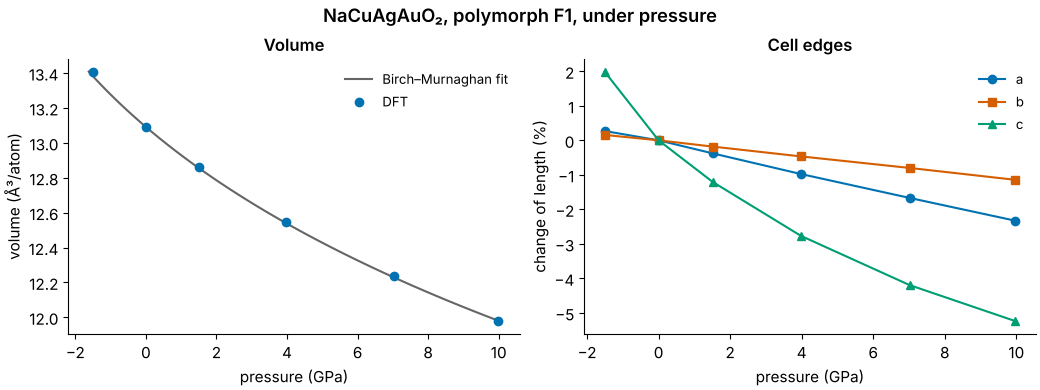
The volume of polymorph F1 against pressure (left), and the change in its cell's edges (right). That is the conventional P21/m cell of these runs, whose a, b and c at rest are 6.02, 2.82 and 18.48 Å. At 9.97 GPa the volume is 8.5% smaller than at rest.

### As a strained film

The (0 0 1) planes are the lattice's most widely spaced, with the normal (0.00, 0.00, 1.00), and are the one orientation tried for a film. That plane is stretched or squeezed equally in all directions, as a substrate would hold it, with a positive misfit for a stretch, while the atoms, the thickness and the tilt of the cell's third axis relax. The cell is bulk crystal, with no surface or interface.

At a misfit of -3.0% the points were:

```
point 1
DAV:  34    -0.385532019575E+03    0.13988E-06   -0.43337E-06119265   0.490E-02
   1 F= -.38553202E+03 E0= -.38553202E+03  d E =0.000000E+00  mag=     1.3615
  in kB      82.85669    41.76252    -9.13869    -0.09464     1.49201    -0.04914
  largest force 111.6 meV/Å
point 2
DAV:  16    -0.385539175531E+03    0.23383E-06   -0.15048E-06 79335   0.184E-02
   1 F= -.38553918E+03 E0= -.38553918E+03  d E =0.000000E+00  mag=     1.3156
  in kB      78.50304    36.97128   -10.02474    -0.05660     0.13720    -0.06042
  largest force 35.8 meV/Å
point 3
DAV:  15    -0.385541350476E+03   -0.71714E-06   -0.12747E-06 73455   0.181E-02
   1 F= -.38554135E+03 E0= -.38554135E+03  d E =0.000000E+00  mag=     1.2668
  in kB      76.18957    33.67794    -8.49655    -0.05198    -0.25517    -0.06912
  largest force 36.2 meV/Å
point 4
DAV:  15    -0.385538843704E+03   -0.29632E-06   -0.58453E-06134205   0.293E-02
   1 F= -.38553884E+03 E0= -.38553884E+03  d E =0.000000E+00  mag=     1.1691
  in kB      70.29557    25.44037    -5.33891    -0.06306    -0.25917    -0.07012
  largest force 66.6 meV/Å
point 5
DAV:  12    -0.385540556149E+03    0.67582E-06   -0.19421E-06 84075   0.294E-02
   1 F= -.38554056E+03 E0= -.38554056E+03  d E =0.000000E+00  mag=     1.1596
  in kB      68.36664    23.69647    -9.04187    -0.06812    -0.21745    -0.06447
  largest force 25.4 meV/Å
point 6
DAV:  14    -0.385539518709E+03    0.83328E-06   -0.10676E-06 71565   0.173E-02
   1 F= -.38553952E+03 E0= -.38553952E+03  d E =0.000000E+00  mag=     1.1442
  in kB      65.24602    19.90602   -10.78691    -0.07043    -0.11118    -0.06158
  largest force 20.0 meV/Å
point 7
DAV:  16    -0.385526632179E+03    0.77883E-06   -0.54287E-07 71190   0.145E-02
   1 F= -.38552663E+03 E0= -.38552663E+03  d E =0.000000E+00  mag=     1.0821
  in kB      58.95805    10.96063   -11.63627    -0.07424     0.24988    -0.01795
  largest force 60.3 meV/Å
point 8
DAV:  26    -0.385539520493E+03    0.91414E-06   -0.35408E-06112005   0.540E-02
   1 F= -.38553952E+03 E0= -.38553952E+03  d E =0.000000E+00  mag=     1.1446
  in kB      65.25917    19.86773   -10.79008    -0.07032    -0.13577    -0.06044
  largest force 20.0 meV/Å
point 9
DAV:  14    -0.385540572518E+03   -0.53657E-06   -0.82556E-07 71130   0.169E-02
   1 F= -.38554057E+03 E0= -.38554057E+03  d E =0.000000E+00  mag=     1.1427
  in kB      65.56644    20.08809   -10.04047    -0.06469    -0.19366    -0.07612
  largest force 15.4 meV/Å
point 10
DAV:  15    -0.385534862176E+03    0.40203E-06   -0.22981E-06 84510   0.166E-02
   1 F= -.38553486E+03 E0= -.38553486E+03  d E =0.000000E+00  mag=     1.1277
  in kB      65.01675    18.86794    -8.73978    -0.10204    -0.24806    -0.03013
  largest force 43.5 meV/Å
point 11
DAV:  14    -0.385540447260E+03    0.68705E-06   -0.56042E-06117465   0.266E-02
   1 F= -.38554045E+03 E0= -.38554045E+03  d E =0.000000E+00  mag=     1.1388
  in kB      65.70658    20.12167    -9.72061    -0.07621    -0.28931    -0.03580
  largest force 17.4 meV/Å
```

The last point's cell, positions and forces are:

```
  volume of cell :      320.80
      direct lattice vectors                 reciprocal lattice vectors
     2.738150351 -0.003163146  0.001295683     0.365209609 -0.000464544 -0.000222839
     0.007437337  5.842039096  0.010340720     0.000198727  0.171176528 -0.002073838
     0.012546005  0.242957067 20.055106838    -0.000023697 -0.000088231  0.049863695

 POSITION                                       TOTAL-FORCE (eV/Angst)
 -----------------------------------------------------------------------------------
      0.70047      1.18172     14.71299         0.001499     -0.004790      0.001805
      2.06706      5.55223     11.79020         0.000274     -0.001233      0.001274
      0.69108      0.52961      8.27654        -0.000274      0.001233     -0.001274
      2.05766      4.90012      5.35375        -0.001499      0.004790     -0.001805
      0.70355      3.75361     14.62902         0.000795      0.000891      0.003239
      2.06272      2.06271     11.12402         0.000132      0.003806      0.000097
      0.69541      4.01913      8.94273        -0.000132     -0.003806     -0.000097
      2.05458      2.32822      5.43772        -0.000795     -0.000891     -0.003239
      0.68261      0.67772      6.01529        -0.001966      0.008257      0.015185
      2.07552      5.40412     14.05146         0.001966     -0.008257     -0.015185
      0.69620      3.83476     11.28987        -0.000715     -0.009483     -0.002478
      2.06193      2.24708      8.77687         0.000715      0.009483      0.002478
      2.07114      2.46495     14.62383         0.002270     -0.004170      0.003294
      0.69208      0.89407     11.46042         0.000691     -0.002512     -0.004665
      0.68700      3.61688      5.44292        -0.002270      0.004170     -0.003294
      2.06606      5.18777      8.60632        -0.000691      0.002512      0.004665
      2.05834      5.14268      3.16170         0.000572     -0.012490      0.009812
      0.69979      0.93915     16.90505        -0.000572      0.012490     -0.009812
      2.05522      2.15857      3.19610         0.000995     -0.011122      0.012065
      0.70292      3.92326     16.87064        -0.000995      0.011122     -0.012065
      0.68503      0.73633      1.08933         0.000097     -0.002273     -0.003384
      2.07310      5.34550     18.97742        -0.000097      0.002273      0.003384
      0.68873      3.64381      1.10206         0.000086     -0.000244     -0.002476
      2.06941      2.43802     18.96468        -0.000086      0.000244      0.002476
 -----------------------------------------------------------------------------------
    total drift:                                0.000000     -0.000000      0.000000
```

At a misfit of -1.5% the points were:

```
point 1
DAV:  26    -0.385841703903E+03   -0.93683E-06   -0.66235E-06125985   0.376E-02
   1 F= -.38584170E+03 E0= -.38584170E+03  d E =0.000000E+00  mag=     1.5240
  in kB      33.36261    14.30704   -10.40502    -0.18154     0.47696    -0.06227
  largest force 45.0 meV/Å
point 2
DAV:  12    -0.385842583345E+03   -0.46349E-06   -0.48800E-06111180   0.342E-02
   1 F= -.38584258E+03 E0= -.38584258E+03  d E =0.000000E+00  mag=     1.5323
  in kB      33.18557    14.43660   -10.31619    -0.16375    -0.24131    -0.07404
  largest force 22.6 meV/Å
point 3
DAV:  13    -0.385842519030E+03   -0.18657E-06   -0.42858E-06109635   0.202E-02
   1 F= -.38584252E+03 E0= -.38584252E+03  d E =0.000000E+00  mag=     1.5329
  in kB      33.14065    14.31764   -10.15467    -0.16024    -0.10323    -0.06428
  largest force 15.5 meV/Å
point 4
DAV:  12    -0.385842224117E+03    0.71282E-06   -0.30748E-06100590   0.238E-02
   1 F= -.38584222E+03 E0= -.38584222E+03  d E =0.000000E+00  mag=     1.5277
  in kB      32.87903    13.85441   -10.46552    -0.16358    -0.01980    -0.07070
  largest force 13.1 meV/Å
point 5
DAV:  11    -0.385842586432E+03   -0.23205E-06   -0.97507E-07 71550   0.319E-02
   1 F= -.38584259E+03 E0= -.38584259E+03  d E =0.000000E+00  mag=     1.5246
  in kB      32.90401    13.90179   -10.46413    -0.16509    -0.18968    -0.06649
  largest force 7.1 meV/Å
```

The last point's cell, positions and forces are:

```
  volume of cell :      311.49
      direct lattice vectors                 reciprocal lattice vectors
     2.780492801 -0.003214844  0.000126651     0.359647951 -0.000457602 -0.000075979
     0.007546909  5.932434346 -0.006115902     0.000194971  0.168562889 -0.001676711
     0.004228291  0.187830320 18.883429441    -0.000002349  0.000054597  0.052955940

 POSITION                                       TOTAL-FORCE (eV/Angst)
 -----------------------------------------------------------------------------------
      0.69929      1.19394     13.67185         0.000082      0.003737      0.003383
      2.09477      5.63138     10.87851         0.000193      0.001313      0.000387
      0.69750      0.48567      7.99893        -0.000193     -0.001313     -0.000387
      2.09298      4.92311      5.20559        -0.000082     -0.003737     -0.003383
      0.70233      3.76390     13.43059        -0.000064     -0.005141      0.002825
      2.08988      2.08131     10.51621        -0.000032     -0.003661     -0.002907
      0.70239      4.03574      8.36123         0.000032      0.003661      0.002907
      2.08994      2.35315      5.44685         0.000064      0.005141     -0.002825
      0.69744      0.64198      5.73013        -0.000322     -0.004986     -0.003723
      2.09483      5.47507     13.14731         0.000322      0.004986      0.003723
      0.70201      3.83844     10.77211        -0.000033     -0.003903     -0.000771
      2.09026      2.27861      8.10533         0.000033      0.003903      0.000771
      2.09105      2.47200     13.50913        -0.000052     -0.004810      0.000949
      0.69833      0.89386     10.69170         0.000030      0.000151     -0.002118
      0.70122      3.64505      5.36831         0.000052      0.004810     -0.000949
      2.09394      5.22319      8.18574        -0.000030     -0.000151      0.002118
      2.09262      5.23689      3.04176        -0.000214     -0.003275      0.006250
      0.69965      0.88016     15.83568         0.000214      0.003275     -0.006250
      2.08906      2.20763      3.15358        -0.000033     -0.004422      0.003961
      0.70320      3.90942     15.72386         0.000033      0.004422     -0.003961
      0.69648      0.76693      1.05443        -0.000043      0.000046     -0.002196
      2.09579      5.35012     17.82301         0.000043     -0.000046      0.002196
      0.70007      3.69003      1.06613        -0.000032     -0.001362      0.000999
      2.09220      2.42702     17.81131         0.000032      0.001362     -0.000999
 -----------------------------------------------------------------------------------
    total drift:                                0.000000      0.000000     -0.000000
```

At a misfit of +1.5% the points were:

```
point 1
DAV:  51    -0.385848865174E+03    0.11615E-05   -0.47182E-07 86310   0.106E-02
   1 F= -.38584887E+03 E0= -.38584887E+03  d E =0.000000E+00  mag=     1.7087
  in kB     -43.47962   -28.01078    -6.05704    -0.03048    -0.30968    -0.08350
  largest force 42.6 meV/Å
point 2
DAV:  32    -0.385847839943E+03   -0.24623E-06   -0.21111E-06 95670   0.892E-03
   1 F= -.38584784E+03 E0= -.38584784E+03  d E =0.000000E+00  mag=     1.6699
  in kB     -47.80899   -33.15025   -12.22810    -0.03583    -0.05050    -0.06325
  largest force 13.1 meV/Å
point 3
DAV:  29    -0.385848831899E+03   -0.64784E-06   -0.33601E-06118890   0.103E-02
   1 F= -.38584883E+03 E0= -.38584883E+03  d E =0.000000E+00  mag=     1.6791
  in kB     -47.91773   -33.25946   -11.83734    -0.04070    -0.07745    -0.06838
  largest force 5.0 meV/Å
point 4
DAV:  36    -0.385848970086E+03    0.75628E-06   -0.13858E-06 78150   0.144E-02
   1 F= -.38584897E+03 E0= -.38584897E+03  d E =0.000000E+00  mag=     1.6589
  in kB     -49.07656   -34.59508   -13.12215    -0.03295    -0.08160    -0.06841
  largest force 10.7 meV/Å
point 5
DAV:  16    -0.385851140143E+03   -0.11045E-05   -0.51567E-06123780   0.381E-02
   1 F= -.38585114E+03 E0= -.38585114E+03  d E =0.000000E+00  mag=     1.6152
  in kB     -45.51333   -30.91305    -8.74545    -0.04966    -0.19004    -0.06917
  largest force 12.1 meV/Å
point 6
DAV:  12    -0.385851194405E+03   -0.31123E-06   -0.27938E-06 90750   0.168E-02
   1 F= -.38585119E+03 E0= -.38585119E+03  d E =0.000000E+00  mag=     1.6061
  in kB     -46.18015   -31.67608    -9.72701    -0.04878    -0.10698    -0.06876
  largest force 8.3 meV/Å
point 7
DAV:  12    -0.385850506706E+03   -0.44658E-06   -0.72279E-06142680   0.224E-02
   1 F= -.38585051E+03 E0= -.38585051E+03  d E =0.000000E+00  mag=     1.5949
  in kB     -46.70408   -32.34336   -10.52924    -0.04705    -0.03837    -0.07909
  largest force 22.1 meV/Å
point 8
DAV:  12    -0.385851104226E+03    0.70599E-07   -0.12966E-06 75960   0.207E-02
   1 F= -.38585110E+03 E0= -.38585110E+03  d E =0.000000E+00  mag=     1.6001
  in kB     -46.52349   -32.09043   -10.18267    -0.05017    -0.05411    -0.06556
  largest force 12.0 meV/Å
point 9
DAV:  12    -0.385850819779E+03   -0.57684E-07   -0.85628E-07 71160   0.181E-02
   1 F= -.38585082E+03 E0= -.38585082E+03  d E =0.000000E+00  mag=     1.5942
  in kB     -46.59664   -32.27065   -10.38891    -0.04599     0.03475    -0.06826
  largest force 22.2 meV/Å
point 10
DAV:   9    -0.385851021837E+03    0.52970E-06   -0.15322E-06 75330   0.190E-02
   1 F= -.38585102E+03 E0= -.38585102E+03  d E =0.000000E+00  mag=     1.5980
  in kB     -46.71832   -32.31719   -10.56380    -0.04860    -0.06683    -0.07016
  largest force 12.1 meV/Å
point 11
DAV:  35    -0.385851019901E+03   -0.57278E-06   -0.42637E-07 72420   0.202E-02
   1 F= -.38585102E+03 E0= -.38585102E+03  d E =0.000000E+00  mag=     1.5989
  in kB     -46.57671   -32.18381   -10.33509    -0.04721    -0.05019    -0.06956
  largest force 6.6 meV/Å
```

The last point's cell, positions and forces are:

```
  volume of cell :      317.63
      direct lattice vectors                 reciprocal lattice vectors
     2.865177800 -0.003312800  0.000078300     0.349017968 -0.000444166 -0.000071844
     0.007776600  6.113103200 -0.014736200     0.000189176  0.163579206 -0.001490251
     0.003943100  0.165203800 18.134290100    -0.000001353  0.000132929  0.055142939

 POSITION                                       TOTAL-FORCE (eV/Angst)
 -----------------------------------------------------------------------------------
      0.72077      1.23359     13.09226         0.000041     -0.000285      0.000056
      2.15853      5.82149     10.40765        -0.000048      0.001639     -0.001530
      0.71837      0.45350      7.71198         0.000048     -0.001639      0.001530
      2.15612      5.04140      5.02737        -0.000041      0.000285     -0.000056
      0.72381      3.82595     12.85580         0.000023      0.000806      0.000098
      2.15340      2.10502     10.16478         0.000056     -0.003132     -0.000825
      0.72349      4.16997      7.95485        -0.000056      0.003132      0.000825
      2.15308      2.44904      5.26383        -0.000023     -0.000806     -0.000098
      0.71812      0.66191      5.44668        -0.000098      0.001141      0.000009
      2.15878      5.61309     12.67295         0.000098     -0.001141     -0.000009
      0.72335      3.94506     10.35583         0.000023     -0.002415     -0.000567
      2.15355      2.32993      7.76380        -0.000023      0.002415      0.000567
      2.15489      2.51695     12.91866        -0.000254     -0.000976      0.003872
      0.71952      0.90864     10.28155        -0.000089     -0.002430      0.002648
      0.72200      3.75805      5.20097         0.000254      0.000976     -0.003872
      2.15737      5.36636      7.83808         0.000089      0.002430     -0.002648
      2.15612      5.40130      2.88125        -0.000053      0.003808     -0.005406
      0.72078      0.87369     15.23839         0.000053     -0.003808      0.005406
      2.15206      2.26355      3.01369         0.000090      0.000164     -0.002849
      0.72484      4.01144     15.10595        -0.000090     -0.000164      0.002849
      0.71745      0.80232      0.98460         0.000010     -0.001465      0.002147
      2.15944      5.47267     17.13503        -0.000010      0.001465     -0.002147
      0.72123      3.78441      1.01858         0.000027     -0.001236      0.001561
      2.15567      2.49059     17.10105        -0.000027      0.001236     -0.001561
 -----------------------------------------------------------------------------------
    total drift:                                0.000000     -0.000000     -0.000000
```

At a misfit of +3.0% the points were:

```
point 1
DAV:  42    -0.385604676721E+03    0.54047E-06   -0.18535E-06 89595   0.957E-03
   1 F= -.38560468E+03 E0= -.38560468E+03  d E =0.000000E+00  mag=     1.7139
  in kB     -75.16725   -44.70668    -8.21147     0.02093    -0.89761    -0.08981
  largest force 116.2 meV/Å
point 2
DAV:  21    -0.385608042635E+03    0.10175E-06   -0.18934E-06 86115   0.163E-02
   1 F= -.38560804E+03 E0= -.38560804E+03  d E =0.000000E+00  mag=     1.6940
  in kB     -76.82644   -48.71075   -10.44614    -0.02519     0.01049    -0.07054
  largest force 32.0 meV/Å
point 3
DAV:  13    -0.385608537389E+03   -0.12522E-07   -0.28515E-06 96525   0.200E-02
   1 F= -.38560854E+03 E0= -.38560854E+03  d E =0.000000E+00  mag=     1.6881
  in kB     -76.69015   -48.43629   -10.32215    -0.03013     0.00231    -0.08766
  largest force 9.7 meV/Å
```

The last point's cell, positions and forces are:

```
  volume of cell :      321.25
      direct lattice vectors                 reciprocal lattice vectors
     2.907520392 -0.003361658  0.000120430     0.343935176 -0.000437767 -0.000077345
     0.007891243  6.203438681 -0.020489292     0.000186431  0.161196174 -0.001364169
     0.004197066  0.150720841 17.810410876    -0.000002111  0.000185445  0.056145367

 POSITION                                       TOTAL-FORCE (eV/Angst)
 -----------------------------------------------------------------------------------
      0.73406      1.24719     12.86893        -0.000121      0.007685      0.000483
      2.19126      5.91498     10.20927        -0.000140      0.000080      0.002674
      0.72835      0.43582      7.58077         0.000140     -0.000080     -0.002674
      2.18555      5.10361      4.92111         0.000121     -0.007685     -0.000483
      0.73713      3.85657     12.61658        -0.000232     -0.007673      0.002656
      2.18613      2.10783     10.00153        -0.000038     -0.000220      0.004480
      0.73348      4.24296      7.78852         0.000038      0.000220     -0.004480
      2.18248      2.49422      5.17347         0.000232      0.007673     -0.002656
      0.72596      0.66722      5.32276        -0.004125      0.002367      0.004160
      2.19365      5.68358     12.46729         0.004125     -0.002367     -0.004160
      0.73518      3.99060     10.17918         0.000126      0.000332      0.003433
      2.18443      2.36020      7.61086        -0.000126     -0.000332     -0.003433
      2.18938      2.53578     12.68334        -0.000235     -0.003067     -0.002668
      0.73104      0.91079     10.10357        -0.000194     -0.007241     -0.006512
      0.73023      3.81502      5.10671         0.000235      0.003067      0.002668
      2.18857      5.44001      7.68648         0.000194      0.007241      0.006512
      2.18753      5.49740      2.78881         0.000973      0.001600      0.002590
      0.73208      0.85340     15.00123        -0.000973     -0.001600     -0.002590
      2.18299      2.28463      2.94878         0.001633      0.000462      0.002491
      0.73661      4.06617     14.84126        -0.001633     -0.000462     -0.002491
      0.72778      0.83098      0.93760         0.000078     -0.000071      0.001581
      2.19183      5.51982     16.85244        -0.000078      0.000071     -0.001581
      0.73165      3.82272      1.00565        -0.000031      0.000406     -0.002102
      2.18796      2.52808     16.78439         0.000031     -0.000406      0.002102
 -----------------------------------------------------------------------------------
    total drift:                                0.000000      0.000000      0.000000
```

The stress that the unstrained cell keeps does work on any strain, which would favour one sign. So the strain energy is the energy less V₀ σ₀:ε, where ε is the whole strain of the relaxed cell. Together, the points are:

| misfit (%) | energy (meV/atom) | strain energy (meV/atom) | from the elastic tensor (meV/atom) | mean tension in the plane (GPa) | strain along the normal (%) | space group | cell's moment (μB) | largest atom's moment (μB) |
| --- | --- | --- | --- | --- | --- | --- | --- | --- |
| -3.0 | 16.61 | 16.19 | 15.16 | -5.305 | 8.52 | P-1 | 1.14 | 0.58 |
| -1.5 | 4.02 | 4.14 | 3.79 | -3.378 | 2.18 | P21/m | 1.52 | 0.61 |
| 0.0 | 0.00 | 0.00 | 0.00 | 0.000 | 0.00 | P21/m | 1.57 | 0.63 |
| 1.5 | 3.67 | 3.50 | 3.79 | 2.916 | -1.87 | P21/m | 1.60 | 0.65 |
| 3.0 | 13.77 | 13.41 | 15.16 | 5.244 | -3.62 | P-1 | 1.69 | 0.67 |

The elastic tensor gives this plane a biaxial modulus M of 206.1 GPa, an energy of M e² per volume, and a strain along the normal of -1.37 e. The strain energies depart from that as the response stops being linear.

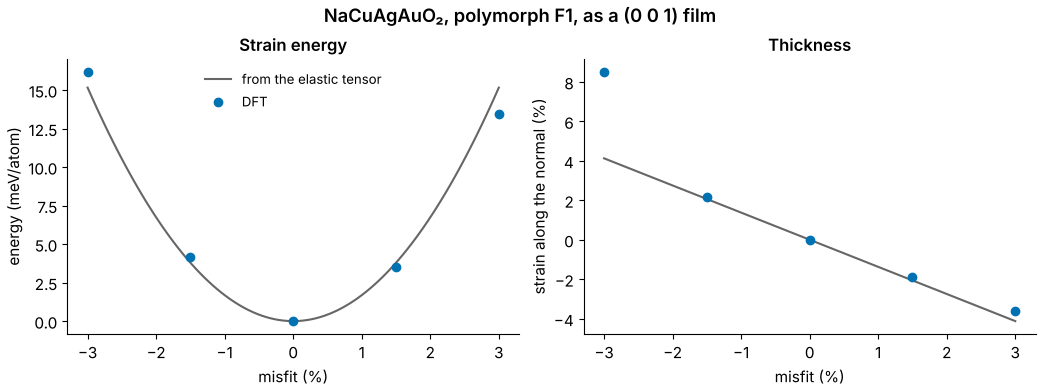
The strain energy of polymorph F1 when its (0 0 1) plane is stretched or squeezed equally in all directions (left), and its strain along the normal (right). The grey lines are what the elastic tensor predicts.

At a misfit of -3% the energy rises by 16.6 meV per atom, before the work of the stress at rest is taken off, but the mean stress does 13.7 of work, so the atoms or electrons may have changed their state.

### How far to trust it

The error bars are those of the fits, and leave out the functional's error and the effect of temperature. These runs follow this polymorph alone, in its own cell and symmetry, so they would miss most transitions.
